# Core-level photoemission: LuGa2W3, polymorph S1

LuGa2W3 is treated as an alloy, with no charges.

A core electron's binding energy is the cost of taking it out, and has two parts. The first is the depth of its level in the ground state, which follows the electrostatic potential at the atom. The second is the energy that the other electrons gain as they screen the hole. The second's change between crystals can outweigh the first's, so both are calculated. What the hole adds to the depth is E(hole) − E(ground) + the level in that supercell + the images' correction, or in a metal less the Fermi level in place of that correction. Softer PAW files move the zero of all levels, so a supercell's level differs from that in the crystal's own cell.

The depths come from the crystal's own cell, in r²SCAN at a cutoff of 500 eV, on the structure that r²SCAN+rVV10 relaxed. They are repeated in LAK, a meta-GGA of another design, for an error bar. A level includes exchange and correlation, and feels the potential over its own shell, so its shifts differ from shell to shell, and from those of the electrostatic potential at the core. The holes are made one at a time in supercells, in the same functional at 450 eV with the atoms held, and with softer PAW files for the atoms that only screen. They are made on sites that are picked to differ in depth and in neighbours, and each other site takes the screening of the one that is most like it in both.

Every energy with a hole holds a constant of that atom's PAW file, so the sums below aren't binding energies, and only their differences between crystals or sites have meaning. Each crystal's energies are counted from its own valence top, or from its Fermi level if it has no gap. A spectrometer counts from the Fermi level, whose place in a gap depends on the sample, so a measurement would shift all of one insulator's lines together, and their spacings are the safer test. Spin–orbit partners, multiplets and satellites aren't calculated.

Polymorph S1 has the space group P21/m and 24 atoms in its cell. Taken as metals: LuGa2W3, LuGa2, W.

For reference, LuGa2 and W are relaxed in the same way and put through the same calculation. They made up the lowest mixture of competing phases at 0 K in the learned potential of the structure search. DFT may favour another mixture, so a sample that split could hold other phases, with other spectra.

## LuGa2W3, polymorph S1

Within 0.02 Å its space group is P21/m, and its cell of 24 atoms has these vectors in Å, which fix x, y and z: a₁ = (0.0000, -4.4079, 0.0000); a₂ = (-6.5682, 0.0000, 0.0018); a₃ = (1.6436, 0.0000, -14.1686). Each atom's number in VASP's tables for this cell (a supercell has its own), its site and its fractional coordinates are:

```
  1 Ga1   0.25000 0.55633 0.21244
  2 Ga2   0.75000 0.53506 0.96224
  3 Ga1   0.75000 0.44367 0.78757
  4 Ga2   0.25000 0.46494 0.03776
  5 Ga3   0.25000 0.04967 0.21244
  6 Ga4   0.75000 0.94602 0.96234
  7 Ga3   0.75000 0.95033 0.78756
  8 Ga4   0.25000 0.05398 0.03766
  9 Lu1   0.75000 0.78725 0.14871
 10 Lu2   0.25000 0.71284 0.85070
 11 Lu2   0.75000 0.28716 0.14930
 12 Lu1   0.25000 0.21275 0.85129
 13 W1    0.25000 0.62499 0.50147
 14 W2    0.25000 0.33767 0.35024
 15 W2    0.75000 0.66233 0.64976
 16 W1    0.75000 0.37501 0.49853
 17 W3    0.75000 0.58496 0.33921
 18 W3    0.25000 0.41504 0.66079
 19 W4    0.25000 0.12580 0.50152
 20 W5    0.25000 0.83770 0.35094
 21 W5    0.75000 0.16230 0.64906
 22 W4    0.75000 0.87420 0.49848
 23 W6    0.75000 0.08460 0.33920
 24 W6    0.25000 0.91540 0.66080
```

| Site | Atoms in the cell | Neighbours (within 1.2 times either atom's nearest, as they are or scaled by covalent radii, with no atom but hydrogen between; a cation among anions lists only those) |
| --- | --- | --- |
| Ga1 | 2 | 1 Ga at 2.49 Å; 4 W at 2.54–2.84 Å; 4 Lu at 2.88–2.90 Å |
| Ga2 | 2 | 4 Ga at 2.49–2.70 Å; 6 Lu at 2.97–3.33 Å |
| Ga3 | 2 | 1 Ga at 2.50 Å; 4 W at 2.54–2.84 Å; 4 Lu at 2.88–2.90 Å |
| Ga4 | 2 | 4 Ga at 2.50–2.70 Å; 6 Lu at 2.97–3.33 Å |
| Lu1 | 2 | 6 Ga at 2.88–2.97 Å; 2 W at 3.16 Å; 2 Lu at 3.28 Å; 4 Ga at 3.33 Å; 2 W at 3.61 Å |
| Lu2 | 2 | 10 Ga at 2.90–3.28 Å; 2 W at 3.15 Å; 2 Lu at 3.28 Å; 2 W at 3.60 Å |
| W1 | 2 | 12 W at 2.69–3.18 Å |
| W2 | 2 | 2 Ga at 2.56 Å; 8 W at 2.70–3.04 Å; 2 Lu at 3.60 Å |
| W3 | 2 | 6 W at 2.75–2.79 Å; 2 Ga at 2.84 Å; 2 Lu at 3.15–3.16 Å; 4 W at 3.18–3.29 Å |
| W4 | 2 | 12 W at 2.69–3.19 Å |
| W5 | 2 | 2 Ga at 2.54 Å; 8 W at 2.69–3.04 Å; 2 Lu at 3.61 Å |
| W6 | 2 | 6 W at 2.75–2.79 Å; 2 Ga at 2.84 Å; 2 Lu at 3.15 Å; 4 W at 3.19–3.29 Å |

The ground state in r²SCAN, on a 8×5×3 mesh, where the Fermi level is at 8.5417 eV. Its core levels, by atom, are:

```
       N       E                     dE             d eps       ncg     rms          rms(c)
DAV:  30    -0.891205666078E+03   -0.47527E-05   -0.32044E-05 14112   0.367E-02
   1 F= -.89120567E+03 E0= -.89119289E+03  d E =-.255490E-01

the core state eigenenergies are
   1-  1s -10282.4585  2s  -1271.0863  2p  -1108.8783  3s   -144.0553  3p    -93.9948
   2-  1s -10283.0679  2s  -1271.6394  2p  -1109.4364  3s   -144.6059  3p    -94.5439
   3-  1s -10282.4585  2s  -1271.0863  2p  -1108.8783  3s   -144.0553  3p    -93.9948
   4-  1s -10283.0679  2s  -1271.6394  2p  -1109.4364  3s   -144.6059  3p    -94.5439
   5-  1s -10282.4607  2s  -1271.0881  2p  -1108.8802  3s   -144.0577  3p    -93.9972
   6-  1s -10283.0630  2s  -1271.6350  2p  -1109.4319  3s   -144.6020  3p    -94.5400
   7-  1s -10282.4607  2s  -1271.0881  2p  -1108.8802  3s   -144.0577  3p    -93.9972
   8-  1s -10283.0630  2s  -1271.6350  2p  -1109.4319  3s   -144.6020  3p    -94.5401
   9-  1s -63391.7661  2s -10818.3941  2p  -9523.8906  3s  -2459.0516  3p  -2069.2470
       3d  -1602.4832  4s   -489.4414  4p   -360.6721  4d   -192.2046
  10-  1s -63391.7598  2s -10818.3902  2p  -9523.8865  3s  -2459.0490  3p  -2069.2444
       3d  -1602.4807  4s   -489.4324  4p   -360.6621  4d   -192.1935
  11-  1s -63391.7598  2s -10818.3902  2p  -9523.8865  3s  -2459.0490  3p  -2069.2444
       3d  -1602.4807  4s   -489.4324  4p   -360.6621  4d   -192.1935
  12-  1s -63391.7661  2s -10818.3941  2p  -9523.8906  3s  -2459.0516  3p  -2069.2470
       3d  -1602.4832  4s   -489.4414  4p   -360.6721  4d   -192.2046
  13-  1s -69648.9116  2s -12050.2933  2p -10545.1918  3s  -2783.4002  3p  -2336.2617
       3d  -1823.3305  4s   -574.7485  4p   -427.1701  4d   -239.6633  4f    -30.9686
  14-  1s -69648.7844  2s -12050.1555  2p -10545.0542  3s  -2783.2638  3p  -2336.1254
       3d  -1823.1934  4s   -574.6133  4p   -427.0347  4d   -239.5272  4f    -30.8345
  15-  1s -69648.7844  2s -12050.1555  2p -10545.0542  3s  -2783.2638  3p  -2336.1254
       3d  -1823.1934  4s   -574.6133  4p   -427.0347  4d   -239.5272  4f    -30.8345
  16-  1s -69648.9116  2s -12050.2933  2p -10545.1918  3s  -2783.4002  3p  -2336.2617
       3d  -1823.3305  4s   -574.7485  4p   -427.1701  4d   -239.6633  4f    -30.9686
  17-  1s -69648.9875  2s -12050.3435  2p -10545.2438  3s  -2783.4303  3p  -2336.2917
       3d  -1823.3623  4s   -574.7428  4p   -427.1602  4d   -239.6480  4f    -30.9398
  18-  1s -69648.9875  2s -12050.3435  2p -10545.2438  3s  -2783.4303  3p  -2336.2917
       3d  -1823.3623  4s   -574.7428  4p   -427.1602  4d   -239.6480  4f    -30.9398
  19-  1s -69648.9151  2s -12050.2968  2p -10545.1953  3s  -2783.4036  3p  -2336.2651
       3d  -1823.3340  4s   -574.7516  4p   -427.1732  4d   -239.6663  4f    -30.9715
  20-  1s -69648.7708  2s -12050.1426  2p -10545.0412  3s  -2783.2530  3p  -2336.1146
       3d  -1823.1823  4s   -574.6063  4p   -427.0280  4d   -239.5210  4f    -30.8299
  21-  1s -69648.7708  2s -12050.1426  2p -10545.0412  3s  -2783.2530  3p  -2336.1146
       3d  -1823.1823  4s   -574.6063  4p   -427.0280  4d   -239.5210  4f    -30.8299
  22-  1s -69648.9151  2s -12050.2968  2p -10545.1953  3s  -2783.4036  3p  -2336.2651
       3d  -1823.3340  4s   -574.7516  4p   -427.1732  4d   -239.6663  4f    -30.9715
  23-  1s -69648.9823  2s -12050.3380  2p -10545.2383  3s  -2783.4246  3p  -2336.2860
       3d  -1823.3567  4s   -574.7369  4p   -427.1542  4d   -239.6419  4f    -30.9336
  24-  1s -69648.9823  2s -12050.3380  2p -10545.2383  3s  -2783.4246  3p  -2336.2860
       3d  -1823.3567  4s   -574.7369  4p   -427.1542  4d   -239.6419  4f    -30.9336
```

The ground state in LAK, on a 8×5×3 mesh, where the Fermi level is at 8.8211 eV. Its core levels, by atom, are:

```
       N       E                     dE             d eps       ncg     rms          rms(c)
DAV:  54     0.854959224886E+03   -0.29140E-05   -0.13872E-06  9576   0.132E-02
   1 F= 0.85495922E+03 E0= 0.85497028E+03  d E =-.221055E-01

the core state eigenenergies are
   1-  1s -10294.2943  2s  -1276.5814  2p  -1115.1093  3s   -146.6416  3p    -96.2355
   2-  1s -10294.9835  2s  -1277.2161  2p  -1115.7491  3s   -147.2348  3p    -96.8266
   3-  1s -10294.2943  2s  -1276.5814  2p  -1115.1093  3s   -146.6416  3p    -96.2355
   4-  1s -10294.9835  2s  -1277.2161  2p  -1115.7491  3s   -147.2348  3p    -96.8266
   5-  1s -10294.2966  2s  -1276.5834  2p  -1115.1113  3s   -146.6440  3p    -96.2380
   6-  1s -10294.9788  2s  -1277.2118  2p  -1115.7447  3s   -147.2309  3p    -96.8228
   7-  1s -10294.2966  2s  -1276.5834  2p  -1115.1113  3s   -146.6440  3p    -96.2380
   8-  1s -10294.9788  2s  -1277.2118  2p  -1115.7447  3s   -147.2309  3p    -96.8228
   9-  1s -63423.6045  2s -10837.3516  2p  -9544.5849  3s  -2466.9756  3p  -2077.6193
       3d  -1612.1432  4s   -493.1165  4p   -364.3221  4d   -195.7676
  10-  1s -63423.5858  2s -10837.3355  2p  -9544.5685  3s  -2466.9615  3p  -2077.6050
       3d  -1612.1290  4s   -493.0985  4p   -364.3035  4d   -195.7483
  11-  1s -63423.5858  2s -10837.3355  2p  -9544.5685  3s  -2466.9615  3p  -2077.6050
       3d  -1612.1290  4s   -493.0985  4p   -364.3035  4d   -195.7483
  12-  1s -63423.6045  2s -10837.3516  2p  -9544.5849  3s  -2466.9756  3p  -2077.6193
       3d  -1612.1432  4s   -493.1165  4p   -364.3221  4d   -195.7676
  13-  1s -69681.9849  2s -12070.4421  2p -10567.1977  3s  -2792.1813  3p  -2345.5336
       3d  -1833.9233  4s   -578.9315  4p   -431.3237  4d   -243.7895  4f    -34.1588
  14-  1s -69681.8868  2s -12070.3313  2p -10567.0872  3s  -2792.0701  3p  -2345.4224
       3d  -1833.8116  4s   -578.8188  4p   -431.2102  4d   -243.6747  4f    -34.0444
  15-  1s -69681.8868  2s -12070.3313  2p -10567.0872  3s  -2792.0701  3p  -2345.4224
       3d  -1833.8116  4s   -578.8188  4p   -431.2102  4d   -243.6747  4f    -34.0444
  16-  1s -69681.9849  2s -12070.4421  2p -10567.1977  3s  -2792.1813  3p  -2345.5336
       3d  -1833.9233  4s   -578.9315  4p   -431.3237  4d   -243.7895  4f    -34.1588
  17-  1s -69682.0902  2s -12070.5178  2p -10567.2753  3s  -2792.2341  3p  -2345.5863
       3d  -1833.9781  4s   -578.9448  4p   -431.3322  4d   -243.7919  4f    -34.1467
  18-  1s -69682.0902  2s -12070.5178  2p -10567.2753  3s  -2792.2341  3p  -2345.5863
       3d  -1833.9781  4s   -578.9448  4p   -431.3322  4d   -243.7919  4f    -34.1467
  19-  1s -69681.9888  2s -12070.4461  2p -10567.2017  3s  -2792.1850  3p  -2345.5374
       3d  -1833.9271  4s   -578.9349  4p   -431.3271  4d   -243.7928  4f    -34.1621
  20-  1s -69681.8735  2s -12070.3187  2p -10567.0745  3s  -2792.0596  3p  -2345.4119
       3d  -1833.8008  4s   -578.8120  4p   -431.2038  4d   -243.6687  4f    -34.0401
  21-  1s -69681.8735  2s -12070.3187  2p -10567.0745  3s  -2792.0596  3p  -2345.4119
       3d  -1833.8008  4s   -578.8120  4p   -431.2038  4d   -243.6687  4f    -34.0401
  22-  1s -69681.9888  2s -12070.4461  2p -10567.2017  3s  -2792.1850  3p  -2345.5374
       3d  -1833.9271  4s   -578.9349  4p   -431.3271  4d   -243.7928  4f    -34.1621
  23-  1s -69682.0856  2s -12070.5127  2p -10567.2703  3s  -2792.2288  3p  -2345.5810
       3d  -1833.9729  4s   -578.9391  4p   -431.3265  4d   -243.7861  4f    -34.1407
  24-  1s -69682.0856  2s -12070.5127  2p -10567.2703  3s  -2792.2288  3p  -2345.5810
       3d  -1833.9729  4s   -578.9391  4p   -431.3265  4d   -243.7861  4f    -34.1407
```

A level's depth is the Fermi level less its own energy:

| Site | Shell | Depth in r²SCAN (eV) | Depth in LAK (eV) |
| --- | --- | --- | --- |
| Ga1 | 2p | 1117.420 | 1123.930 |
| Ga2 | 2p | 1117.978 | 1124.570 |
| Ga3 | 2p | 1117.422 | 1123.932 |
| Ga4 | 2p | 1117.974 | 1124.566 |
| Lu1 | 3d | 1611.025 | 1620.964 |
| Lu2 | 3d | 1611.022 | 1620.950 |
| W1 | 4f | 39.510 | 42.980 |
| W2 | 4f | 39.376 | 42.866 |
| W3 | 4f | 39.482 | 42.968 |
| W4 | 4f | 39.513 | 42.983 |
| W5 | 4f | 39.372 | 42.861 |
| W6 | 4f | 39.475 | 42.962 |

Its holes are made in a supercell of 96 atoms, in which a hole's images lie at least 11.0 Å away. It has no gap, so the electron stays in the cell, at the Fermi level.

A hole in Ga3's 2p shell, on a 3×3×3 mesh. The settings with the hole are below, and then the last cycles without it and with it.

```
ENCUT = 450
LREAL = Auto
NBANDS = 633
ISMEAR = 0
SIGMA = 0.1
NELECT = 1179.0
METAGGA = R2SCAN
ICORELEVEL = 2
CLNT = 1
CLN = 2
CLL = 1
CLZ = 1

       N       E                     dE             d eps       ncg     rms          rms(c)
DAV:  11    -0.346233075980E+04   -0.32534E-03   -0.34122E-03 13424   0.205E-01    0.778E-02
DAV:  12    -0.346233077017E+04   -0.10371E-04   -0.60717E-04 12336   0.235E-01
   1 F= -.34623308E+04 E0= -.34622705E+04  d E =-.120537E+00
the core state eigenenergies are
   1-  1s -10283.9486  2s  -1272.5757  2p  -1110.3680  3s   -145.5404  3p    -95.4798

       N       E                     dE             d eps       ncg     rms          rms(c)
DAV:  11    -0.381857907418E+04    0.10653E-03   -0.12778E-03 21464   0.149E-01    0.619E-02
DAV:  12    -0.381857903441E+04    0.39764E-04   -0.35875E-04 14632   0.166E-01
   1 F= -.38185790E+04 E0= -.38185195E+04  d E =-.119046E+00
```

VASP's list of core levels for the supercell without the hole has it at -1110.3680 eV, and that run has its Fermi level at 7.0466 eV. So the hole adds (-3818.520) − (-3462.271) + (-1110.368) − (7.047) = -1473.664 eV to the level's depth.

A hole in Ga4's 2p shell, on a 3×3×3 mesh. The settings with the hole are below, and then the last cycles without it and with it.

```
ENCUT = 450
LREAL = Auto
NBANDS = 633
ISMEAR = 0
SIGMA = 0.1
NELECT = 1179.0
METAGGA = R2SCAN
ICORELEVEL = 2
CLNT = 1
CLN = 2
CLL = 1
CLZ = 1

       N       E                     dE             d eps       ncg     rms          rms(c)
DAV:  12    -0.346235900404E+04   -0.19783E-03   -0.16075E-03 15456   0.100E-01    0.308E-02
DAV:  13    -0.346235906095E+04   -0.56908E-04   -0.40040E-04 12104   0.119E-01
   1 F= -.34623591E+04 E0= -.34622988E+04  d E =-.120493E+00
the core state eigenenergies are
   1-  1s -10284.5663  2s  -1273.1388  2p  -1110.9359  3s   -146.0968  3p    -96.0347

       N       E                     dE             d eps       ncg     rms          rms(c)
DAV:  11    -0.381796731653E+04   -0.23882E-03   -0.24158E-03 14008   0.119E-01    0.650E-02
DAV:  12    -0.381796736225E+04   -0.45722E-04   -0.20701E-04 12456   0.686E-02
   1 F= -.38179674E+04 E0= -.38179064E+04  d E =-.121882E+00
```

VASP's list of core levels for the supercell without the hole has it at -1110.9359 eV, and that run has its Fermi level at 7.0467 eV. So the hole adds (-3817.906) − (-3462.299) + (-1110.936) − (7.047) = -1473.590 eV to the level's depth.

A hole in Lu2's 3d shell, on a 3×3×3 mesh. The settings with the hole are below, and then the last cycles without it and with it.

```
ENCUT = 450
LREAL = Auto
NBANDS = 628
ISMEAR = 0
SIGMA = 0.1
METAGGA = R2SCAN
ICORELEVEL = 2
CLNT = 2
CLN = 3
CLL = 2
CLZ = 1
NELECT = 1169.0

       N       E                     dE             d eps       ncg     rms          rms(c)
DAV:  13    -0.346230604654E+04   -0.12973E-03   -0.13706E-03 13616   0.154E-01    0.395E-02
DAV:  14    -0.346230611343E+04   -0.66892E-04   -0.64894E-04 11944   0.955E-02
   1 F= -.34623061E+04 E0= -.34622458E+04  d E =-.120559E+00
the core state eigenenergies are
  33-  1s -63393.2827  2s -10819.9122  2p  -9525.4085  3s  -2460.5706  3p  -2070.7659
       3d  -1604.0023  4s   -490.9511  4p   -362.1804  4d   -193.7113

       N       E                     dE             d eps       ncg     rms          rms(c)
DAV:  12    -0.419440409229E+04   -0.26945E-03   -0.50685E-04 13480   0.111E-01    0.264E-02
DAV:  13    -0.419440417021E+04   -0.77921E-04   -0.48446E-04 12552   0.454E-02
   1 F= -.41944042E+04 E0= -.41943455E+04  d E =-.117429E+00
```

VASP's list of core levels for the supercell without the hole has it at -1604.0023 eV, and that run has its Fermi level at 7.0164 eV. So the hole adds (-4194.345) − (-3462.246) + (-1604.002) − (7.016) = -2343.118 eV to the level's depth.

A hole in W4's 4f shell, on a 3×3×3 mesh. The settings with the hole are below, and then the last cycles without it and with it.

```
ENCUT = 450
LREAL = Auto
NBANDS = 628
ISMEAR = 0
SIGMA = 0.1
METAGGA = R2SCAN
ICORELEVEL = 2
CLNT = 3
CLN = 4
CLL = 3
CLZ = 1
NELECT = 1169.0

       N       E                     dE             d eps       ncg     rms          rms(c)
DAV:  13    -0.346442646042E+04   -0.26264E-04   -0.97683E-04 12360   0.125E-01    0.463E-02
DAV:  14    -0.346442644764E+04    0.12783E-04   -0.53490E-04 14544   0.775E-02
   1 F= -.34644264E+04 E0= -.34643662E+04  d E =-.120569E+00
the core state eigenenergies are
  49-  1s -69650.4058  2s -12051.7836  2p -10546.6825  3s  -2784.8860  3p  -2337.7475
       3d  -1824.8168  4s   -576.2272  4p   -428.6481  4d   -241.1403  4f    -32.4428

       N       E                     dE             d eps       ncg     rms          rms(c)
DAV:  14    -0.368298190105E+04   -0.14272E-03   -0.18783E-03 13272   0.909E-02    0.810E-02
DAV:  15    -0.368298192076E+04   -0.19713E-04   -0.22022E-04 11824   0.313E-02
   1 F= -.36829819E+04 E0= -.36829246E+04  d E =-.114638E+00
```

VASP's list of core levels for the supercell without the hole has it at -32.4428 eV, and that run has its Fermi level at 7.0279 eV. So the hole adds (-3682.925) − (-3464.366) + (-32.443) − (7.028) = -258.029 eV to the level's depth.

A hole in W6's 4f shell, on a 3×3×3 mesh. The settings with the hole are below, and then the last cycles without it and with it.

```
ENCUT = 450
LREAL = Auto
NBANDS = 628
ISMEAR = 0
SIGMA = 0.1
METAGGA = R2SCAN
ICORELEVEL = 2
CLNT = 3
CLN = 4
CLL = 3
CLZ = 1
NELECT = 1169.0

       N       E                     dE             d eps       ncg     rms          rms(c)
DAV:  12    -0.346441236393E+04    0.19930E-03   -0.55273E-04 16072   0.217E-01    0.594E-02
DAV:  13    -0.346441237793E+04   -0.13997E-04   -0.94020E-04 15048   0.104E-01
   1 F= -.34644124E+04 E0= -.34643521E+04  d E =-.120512E+00
the core state eigenenergies are
  49-  1s -69650.5040  2s -12051.8558  2p -10546.7564  3s  -2784.9369  3p  -2337.7983
       3d  -1824.8696  4s   -576.2405  4p   -428.6570  4d   -241.1436  4f    -32.4320

       N       E                     dE             d eps       ncg     rms          rms(c)
DAV:  17    -0.368306659777E+04    0.10345E-03   -0.36426E-04 14936   0.114E-01    0.114E-01
DAV:  18    -0.368306650996E+04    0.87813E-04   -0.36783E-04 14552   0.136E-01
   1 F= -.36830665E+04 E0= -.36830074E+04  d E =-.118226E+00
```

VASP's list of core levels for the supercell without the hole has it at -32.4320 eV, and that run has its Fermi level at 7.0278 eV. So the hole adds (-3683.007) − (-3464.352) + (-32.432) − (7.028) = -258.115 eV to the level's depth.

| Site | Depth (eV) | Hole taken from | What it adds (eV) | Sum (eV) |
| --- | --- | --- | --- | --- |
| Ga1 | 1117.420 | Ga3 | -1473.664 | -356.244 |
| Ga2 | 1117.978 | Ga4 | -1473.590 | -355.612 |
| Ga3 | 1117.422 | Ga3 | -1473.664 | -356.242 |
| Ga4 | 1117.974 | Ga4 | -1473.590 | -355.617 |
| Lu1 | 1611.025 | Lu2 | -2343.118 | -732.093 |
| Lu2 | 1611.022 | Lu2 | -2343.118 | -732.096 |
| W1 | 39.510 | W4 | -258.029 | -218.519 |
| W2 | 39.376 | W6 | -258.115 | -218.739 |
| W3 | 39.482 | W6 | -258.115 | -218.634 |
| W4 | 39.513 | W4 | -258.029 | -218.516 |
| W5 | 39.372 | W6 | -258.115 | -218.743 |
| W6 | 39.475 | W6 | -258.115 | -218.640 |

## LuGa2, a competing phase

Within 0.02 Å its space group is Imma, and its cell of 6 atoms has these vectors in Å, which fix x, y and z: a₁ = (4.1689, 0.0000, 0.0000); a₂ = (-2.0844, 3.3909, 3.9805); a₃ = (2.0844, -3.3909, 3.9805). Each atom's number in VASP's tables for this cell (a supercell has its own), its site and its fractional coordinates are:

```
  1 Ga1   0.45038 0.28971 0.38895
  2 Ga1   0.54962 0.71029 0.61105
  3 Ga1   0.95038 0.11105 0.21028
  4 Ga1   0.04962 0.88895 0.78972
  5 Lu1   0.25000 0.69168 0.19168
  6 Lu1   0.75000 0.30832 0.80832
```

| Site | Atoms in the cell | Neighbours (within 1.2 times either atom's nearest, as they are or scaled by covalent radii, with no atom but hydrogen between; a cation among anions lists only those) |
| --- | --- | --- |
| Ga1 | 4 | 4 Ga at 2.52–2.72 Å; 5 Lu at 3.02–3.04 Å; 1 Lu at 3.45 Å |
| Lu1 | 2 | 10 Ga at 3.02–3.04 Å; 2 Ga at 3.45 Å; 4 Lu at 3.52–3.70 Å; 2 Lu at 4.17 Å |

The ground state in r²SCAN, on a 9×7×7 mesh, where the Fermi level is at 5.0697 eV. Its core levels, by atom, are:

```
       N       E                     dE             d eps       ncg     rms          rms(c)
DAV:   8    -0.125816737102E+03    0.18959E-06   -0.77434E-07 12008   0.657E-03
   1 F= -.12581674E+03 E0= -.12581131E+03  d E =-.108496E-01

the core state eigenenergies are
   1-  1s -10286.1448  2s  -1274.7163  2p  -1112.5132  3s   -147.6914  3p    -97.6303
   2-  1s -10286.1448  2s  -1274.7163  2p  -1112.5132  3s   -147.6914  3p    -97.6303
   3-  1s -10286.1448  2s  -1274.7163  2p  -1112.5132  3s   -147.6914  3p    -97.6303
   4-  1s -10286.1448  2s  -1274.7163  2p  -1112.5132  3s   -147.6914  3p    -97.6303
   5-  1s -63395.2136  2s -10821.8327  2p  -9527.3303  3s  -2462.4830  3p  -2072.6786
       3d  -1605.9147  4s   -492.9009  4p   -364.1359  4d   -195.6734
   6-  1s -63395.2136  2s -10821.8327  2p  -9527.3303  3s  -2462.4830  3p  -2072.6786
       3d  -1605.9147  4s   -492.9009  4p   -364.1359  4d   -195.6734
```

The ground state in LAK, on a 9×7×7 mesh, where the Fermi level is at 5.2896 eV. Its core levels, by atom, are:

```
       N       E                     dE             d eps       ncg     rms          rms(c)
DAV:  11     0.158769757432E+03    0.32990E-06   -0.14606E-07 10096   0.324E-03
   1 F= 0.15876976E+03 E0= 0.15877493E+03  d E =-.103455E-01

the core state eigenenergies are
   1-  1s -10298.0882  2s  -1280.3207  2p  -1118.8532  3s   -150.3561  3p    -99.9493
   2-  1s -10298.0882  2s  -1280.3207  2p  -1118.8532  3s   -150.3561  3p    -99.9493
   3-  1s -10298.0882  2s  -1280.3207  2p  -1118.8532  3s   -150.3561  3p    -99.9493
   4-  1s -10298.0882  2s  -1280.3207  2p  -1118.8532  3s   -150.3561  3p    -99.9493
   5-  1s -63427.1171  2s -10840.8549  2p  -9548.0894  3s  -2470.4683  3p  -2081.1122
       3d  -1615.6365  4s   -496.6230  4p   -367.8313  4d   -199.2795
   6-  1s -63427.1171  2s -10840.8549  2p  -9548.0894  3s  -2470.4683  3p  -2081.1122
       3d  -1615.6365  4s   -496.6230  4p   -367.8313  4d   -199.2795
```

A level's depth is the Fermi level less its own energy:

| Site | Shell | Depth in r²SCAN (eV) | Depth in LAK (eV) |
| --- | --- | --- | --- |
| Ga1 | 2p | 1117.583 | 1124.143 |
| Lu1 | 3d | 1610.984 | 1620.926 |

Its holes are made in a supercell of 48 atoms, in which a hole's images lie at least 10.5 Å away. It has no gap, so the electron stays in the cell, at the Fermi level.

A hole in Ga1's 2p shell, on a 4×4×4 mesh. The settings with the hole are below, and then the last cycles without it and with it.

```
ENCUT = 450
LREAL = Auto
NBANDS = 275
ISMEAR = 0
SIGMA = 0.1
NELECT = 507.0
METAGGA = R2SCAN
ICORELEVEL = 2
CLNT = 1
CLN = 2
CLL = 1
CLZ = 1

       N       E                     dE             d eps       ncg     rms          rms(c)
DAV:  12    -0.100544912802E+04   -0.69121E-04   -0.72796E-04 11368   0.115E-01    0.213E-02
DAV:  13    -0.100544914499E+04   -0.16976E-04   -0.18904E-04 10232   0.815E-02
   1 F= -.10054491E+04 E0= -.10054007E+04  d E =-.969420E-01
the core state eigenenergies are
   1-  1s -10287.8536  2s  -1276.4254  2p  -1114.2224  3s   -149.3930  3p    -99.3317

       N       E                     dE             d eps       ncg     rms          rms(c)
DAV:  13    -0.136150766655E+04    0.62845E-04   -0.37532E-04 12240   0.123E-01    0.182E-02
DAV:  14    -0.136150768971E+04   -0.23157E-04   -0.33753E-04 10436   0.122E-01
   1 F= -.13615077E+04 E0= -.13614555E+04  d E =-.104327E+00
```

VASP's list of core levels for the supercell without the hole has it at -1114.2224 eV, and that run has its Fermi level at 3.3699 eV. So the hole adds (-1361.456) − (-1005.401) + (-1114.222) − (3.370) = -1473.647 eV to the level's depth.

A hole in Lu1's 3d shell, on a 4×4×4 mesh. The settings with the hole are below, and then the last cycles without it and with it.

```
ENCUT = 450
LREAL = Auto
NBANDS = 270
ISMEAR = 0
SIGMA = 0.1
METAGGA = R2SCAN
ICORELEVEL = 2
CLNT = 2
CLN = 3
CLL = 2
CLZ = 1
NELECT = 497.0

       N       E                     dE             d eps       ncg     rms          rms(c)
DAV:  11    -0.100540355715E+04   -0.51476E-04   -0.47055E-04  8032   0.125E-01    0.211E-02
DAV:  12    -0.100540356920E+04   -0.12058E-04   -0.15954E-04  7512   0.996E-02
   1 F= -.10054036E+04 E0= -.10053551E+04  d E =-.969098E-01
the core state eigenenergies are
  33-  1s -63396.9701  2s -10823.5885  2p  -9529.0862  3s  -2464.2384  3p  -2074.4341
       3d  -1607.6702  4s   -494.6545  4p   -365.8892  4d   -197.4263

       N       E                     dE             d eps       ncg     rms          rms(c)
DAV:  13    -0.173751041681E+04   -0.66469E-04   -0.47901E-04  8080   0.120E-01    0.424E-02
DAV:  14    -0.173751042214E+04   -0.53343E-05   -0.67216E-05  6152   0.828E-02
   1 F= -.17375104E+04 E0= -.17374555E+04  d E =-.109763E+00
```

VASP's list of core levels for the supercell without the hole has it at -1607.6702 eV, and that run has its Fermi level at 3.3147 eV. So the hole adds (-1737.456) − (-1005.355) + (-1607.670) − (3.315) = -2343.085 eV to the level's depth.

| Site | Depth (eV) | Hole taken from | What it adds (eV) | Sum (eV) |
| --- | --- | --- | --- | --- |
| Ga1 | 1117.583 | Ga1 | -1473.647 | -356.064 |
| Lu1 | 1610.984 | Lu1 | -2343.085 | -732.101 |

## W, a competing phase

Within 0.02 Å its space group is Im-3m, and its cell of 1 atom has these vectors in Å, which fix x, y and z: a₁ = (-1.5802, 1.5802, 1.5802); a₂ = (1.5802, -1.5802, 1.5802); a₃ = (1.5802, 1.5802, -1.5802). Each atom's number in VASP's tables for this cell (a supercell has its own), its site and its fractional coordinates are:

```
  1 W1    0.00000 0.00000 0.00000
```

| Site | Atoms in the cell | Neighbours (within 1.2 times either atom's nearest, as they are or scaled by covalent radii, with no atom but hydrogen between; a cation among anions lists only those) |
| --- | --- | --- |
| W1 | 1 | 8 W at 2.74 Å; 6 W at 3.16 Å |

The ground state in r²SCAN, on a 15×15×15 mesh, where the Fermi level is at 12.4883 eV. Its core levels, by atom, are:

```
       N       E                     dE             d eps       ncg     rms          rms(c)
DAV:   8    -0.534733349514E+02   -0.63499E-08   -0.34264E-09  1740   0.550E-04
   1 F= -.53473335E+02 E0= -.53472950E+02  d E =-.770785E-03

the core state eigenenergies are
   1-  1s -69644.9945  2s -12046.3762  2p -10541.2746  3s  -2779.4859  3p  -2332.3475
       3d  -1819.4158  4s   -570.8395  4p   -423.2616  4d   -235.7554  4f    -27.0630
```

The ground state in LAK, on a 15×15×15 mesh, where the Fermi level is at 12.7441 eV. Its core levels, by atom, are:

```
       N       E                     dE             d eps       ncg     rms          rms(c)
DAV:   7     0.445958330029E+02    0.93533E-07   -0.10600E-06  3678   0.108E-02
   1 F= 0.44595833E+02 E0= 0.44596650E+02  d E =-.163399E-02

the core state eigenenergies are
   1-  1s -69678.0536  2s -12066.5121  2p -10563.2675  3s  -2788.2544  3p  -2341.6068
       3d  -1829.9960  4s   -575.0100  4p   -427.4028  4d   -239.8691  4f    -30.2408
```

A level's depth is the Fermi level less its own energy:

| Site | Shell | Depth in r²SCAN (eV) | Depth in LAK (eV) |
| --- | --- | --- | --- |
| W1 | 4f | 39.551 | 42.985 |

Its holes are made in a supercell of 32 atoms, in which a hole's images lie at least 8.9 Å away. It has no gap, so the electron stays in the cell, at the Fermi level.

A hole in W1's 4f shell, on a 5×5×5 mesh. The settings with the hole are below, and then the last cycles without it and with it.

```
ENCUT = 450
LREAL = Auto
NBANDS = 239
ISMEAR = 0
SIGMA = 0.1
METAGGA = R2SCAN
ICORELEVEL = 2
CLNT = 1
CLN = 4
CLL = 3
CLZ = 1
NELECT = 449.0

       N       E                     dE             d eps       ncg     rms          rms(c)
DAV:   8    -0.164537369937E+04    0.50019E-04   -0.12672E-03  5760   0.147E-01    0.208E-01
DAV:   9    -0.164537370727E+04   -0.78937E-05   -0.17862E-04  4616   0.486E-02
   1 F= -.16453737E+04 E0= -.16453466E+04  d E =-.542839E-01
the core state eigenenergies are
   1-  1s -69646.1653  2s -12047.5417  2p -10542.4405  3s  -2780.6453  3p  -2333.5068
       3d  -1820.5758  4s   -571.9893  4p   -424.4104  4d   -236.9028  4f    -28.2069

       N       E                     dE             d eps       ncg     rms          rms(c)
DAV:  24    -0.186381627940E+04   -0.83121E-04   -0.70444E-04  5840   0.702E-02    0.487E-01
DAV:  25    -0.186381626644E+04    0.12952E-04   -0.42741E-05  3064   0.258E-02
   1 F= -.18638163E+04 E0= -.18637837E+04  d E =-.651961E-01
```

VASP's list of core levels for the supercell without the hole has it at -28.2069 eV, and that run has its Fermi level at 11.3950 eV. So the hole adds (-1863.784) − (-1645.347) + (-28.207) − (11.395) = -258.039 eV to the level's depth.

| Site | Depth (eV) | Hole taken from | What it adds (eV) | Sum (eV) |
| --- | --- | --- | --- | --- |
| W1 | 39.551 | W1 | -258.039 | -218.488 |

## Shifts

The mean of Ga's sums in LuGa2, weighted by atoms, is -356.064 eV. So Ga1's line lies at -356.244 − (-356.064) = -0.18 eV from it. The column without the hole is the same difference of the depths alone, and the error bar is how much that changes in LAK.

| Element | Reference | Mean of its sums (eV) |
| --- | --- | --- |
| Ga | LuGa2 | -356.064 |
| Lu | LuGa2 | -732.101 |
| W | W | -218.488 |

| Line | Phase | Site | Atoms | Reference | Shift (eV) | That shell's level, without the hole (eV) | Own hole |
| --- | --- | --- | --- | --- | --- | --- | --- |
| Ga 2p | S1 | Ga1 | 2 | LuGa2 | -0.18 ± 0.05 | -0.16 | no |
| Ga 2p | S1 | Ga2 | 2 | LuGa2 | +0.45 ± 0.03 | +0.40 | no |
| Ga 2p | S1 | Ga3 | 2 | LuGa2 | -0.18 ± 0.05 | -0.16 | yes |
| Ga 2p | S1 | Ga4 | 2 | LuGa2 | +0.45 ± 0.03 | +0.39 | yes |
| Lu 3d | S1 | Lu1 | 2 | LuGa2 | +0.01 ± <0.01 | +0.04 | no |
| Lu 3d | S1 | Lu2 | 2 | LuGa2 | +0.01 ± 0.01 | +0.04 | yes |
| W 4f | S1 | W1 | 2 | W | -0.03 ± 0.04 | -0.04 | no |
| W 4f | S1 | W2 | 2 | W | -0.25 ± 0.06 | -0.18 | no |
| W 4f | S1 | W3 | 2 | W | -0.15 ± 0.05 | -0.07 | no |
| W 4f | S1 | W4 | 2 | W | -0.03 ± 0.04 | -0.04 | yes |
| W 4f | S1 | W5 | 2 | W | -0.26 ± 0.06 | -0.18 | no |
| W 4f | S1 | W6 | 2 | W | -0.15 ± 0.05 | -0.08 | yes |

The spacing of two elements' lines needs no valence top, and no correction for images while both holes stay compact, so its change from a competing phase is the surer mark. Its error bar is how much the same change, taken from the depths alone, differs in LAK.

| Lines | Phase | Competing phase | Difference of the mean sums (eV) | The same in the competing phase (eV) | Change (eV) |
| --- | --- | --- | --- | --- | --- |
| Lu 3d − Ga 2p | S1 | LuGa2 | -376.166 | -376.037 | -0.13 ± <0.01 |

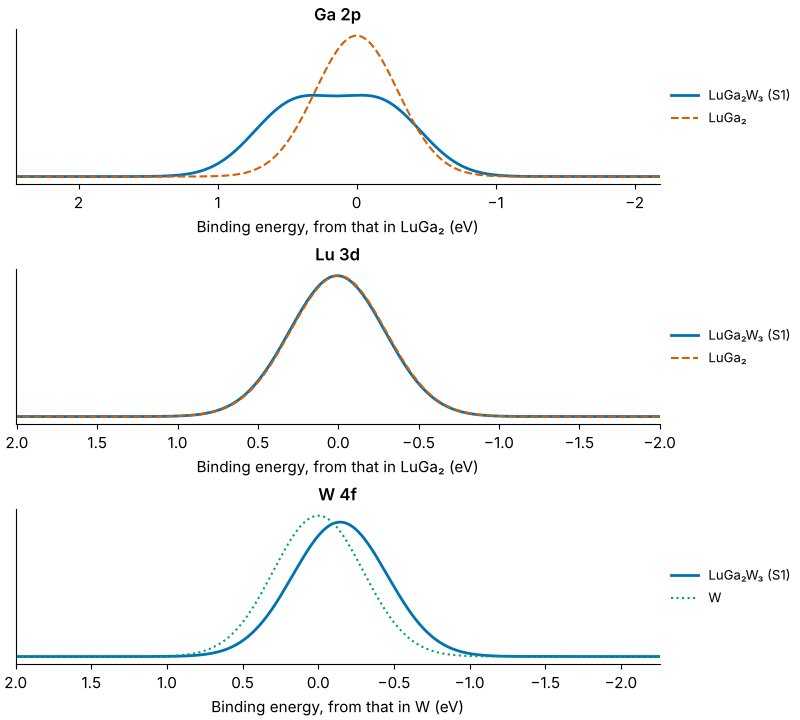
The core-level photoemission lines of LuGa2W3 (S1) and of its competing phases, with a core hole, in r²SCAN. Each crystal's energies are counted from its own valence top, or Fermi level if it has no gap, so unless both are metals, an offset between two crystals' lines includes the difference between those zeros. Each panel's zero is the mean line of the phase that its axis names. Lines are drawn 0.7 eV wide, without spin–orbit partners or satellites.

## Wall times

Each is the whole time from the start to the converged result. Like runs can differ several times over from one machine to another.

```
VASP, r²SCAN, core levels, LuGa2W3 (S1), 24 atoms, 500 eV, 8×5×3 k-points: 47.0 min on 16 virtual CPU cores (Intel(R) Xeon(R) Processor @ 2.80GHz)
VASP, LAK, core levels, LuGa2W3 (S1), 24 atoms, 500 eV, 8×5×3 k-points: 54.4 min on 16 virtual CPU cores (AMD EPYC)
VASP, r²SCAN, ground state and a hole in Ga3's 2p, LuGa2W3 (S1), 96 atoms, 450 eV, 3×3×3 k-points: 115.0 min on 16 virtual CPU cores (AMD EPYC)
VASP, r²SCAN, ground state and a hole in Ga4's 2p, LuGa2W3 (S1), 96 atoms, 450 eV, 3×3×3 k-points: 114.2 min on 16 virtual CPU cores (Intel(R) Xeon(R) Processor)
VASP, r²SCAN, ground state and a hole in Lu2's 3d, LuGa2W3 (S1), 96 atoms, 450 eV, 3×3×3 k-points: 112.0 min on 16 virtual CPU cores (AMD EPYC)
VASP, r²SCAN, ground state and a hole in W4's 4f, LuGa2W3 (S1), 96 atoms, 450 eV, 3×3×3 k-points: 153.8 min on 16 virtual CPU cores (AMD EPYC)
VASP, r²SCAN, ground state and a hole in W6's 4f, LuGa2W3 (S1), 96 atoms, 450 eV, 3×3×3 k-points: 159.5 min on 16 virtual CPU cores (AMD EPYC)
VASP, r²SCAN, core levels, LuGa2, 6 atoms, 500 eV, 9×7×7 k-points: 2.2 min on 16 virtual CPU cores (AMD EPYC)
VASP, LAK, core levels, LuGa2, 6 atoms, 500 eV, 9×7×7 k-points: 2.7 min on 16 virtual CPU cores (AMD EPYC)
VASP, r²SCAN, ground state and a hole in Ga1's 2p, LuGa2, 48 atoms, 450 eV, 4×4×4 k-points: 38.2 min on 16 virtual CPU cores (AMD EPYC)
VASP, r²SCAN, ground state and a hole in Lu1's 3d, LuGa2, 48 atoms, 450 eV, 4×4×4 k-points: 27.8 min on 16 virtual CPU cores (AMD EPYC)
VASP, r²SCAN, core levels, W, 1 atoms, 500 eV, 15×15×15 k-points: 0.20 min on 16 virtual CPU cores (AMD EPYC)
VASP, LAK, core levels, W, 1 atoms, 500 eV, 15×15×15 k-points: 0.22 min on 16 virtual CPU cores (Intel(R) Xeon(R) Processor)
VASP, r²SCAN, ground state and a hole in W1's 4f, W, 32 atoms, 450 eV, 5×5×5 k-points: 23.4 min on 16 virtual CPU cores (Intel(R) Xeon(R) Processor)
```
